# Band edges against the vacuum: Mg5V4SeS12, polymorph S721

The nominal charges in Mg5V4SeS12 are Mg +2, V +4, Se -2 and S -2.

## Set-up

The slabs are cut from polymorph S721, as DFT relaxed it. Some spins start up and the others down, as in the lowest order that fits the crystal's cell. No other order or filling of the orbitals was tried in the slabs. U is 4.6 eV on V, as calculated for this crystal. The crystal's cell and atoms were relaxed without U, and are kept. The slabs are those of the surface energies, with the same indices.

A crystal's levels have no zero of their own, so a slab ties them to the vacuum. A thin slab's own levels are moved by its faces and by confinement, so the crystal's edges are carried into it instead, by the potential at the cores of the atoms in its middle. The ionisation energy runs from the valence top to the vacuum, and the electron affinity from the conduction bottom. Both depend on the face, through its dipole.

## The crystal

In r²SCAN+rVV10+U on a 4×4×3 mesh, VASP printed the potential at each atom's core, and the levels at the k-points of the two edges:

```
 average (electrostatic) potential at core
       1 -39.2452       2 -39.4701       3 -39.5189       4 -39.8608       5 -39.5552
       6-138.8856       7-139.5644       8-138.4790       9-138.3116      10-139.5536
      11-138.9722      12-138.4637      13-139.0869      14-138.4402      15-138.9234
      16-138.3835      17-138.7427      18-101.8687      19-101.7708      20-101.7141
      21-101.7773      22 -57.9117

 spin component 2
 k-point    19 :       0.0000    0.5000    0.3333
  band No.  band energies     occupation 
     70       4.2271      1.00000
     71       4.7328      1.00000
     72       5.2502      1.00000
     73       6.3734      0.00000
     74       6.5565      0.00000
     75       6.6551      0.00000

 spin component 2
 k-point     6 :       0.5000    0.2500    0.0000
  band No.  band energies     occupation 
     70       3.9506      1.00000
     71       4.3612      1.00000
     72       4.6925      1.00000
     73       6.2386      0.00000
     74       6.8479      0.00000
     75       6.8726      0.00000
```

The highest filled level is 5.250 eV and the lowest empty one 6.239, on the crystal's own zero. The gap on this mesh is 0.989 eV.

## The (101) face

The slab has 66 atoms in 3 repeats of the crystal, and as cut is 13.8 Å thick. No thicker one was run in DFT.

This is VASP's electrostatic energy of an electron, averaged over planes, on the slab's own zero. Each pair is a height above the slab's middle in Å and the energy in eV.

```
−13.66 5.907; −13.16 5.907; −12.66 5.907; −12.16 5.907; −11.66 5.907; −11.16 5.907; −10.66 5.907; −10.16 5.906; −9.66 5.902; −9.16 5.881; −8.66 5.785; −8.16 5.346; −7.66 3.425; −7.16 −0.401; −6.66 −8.644; −6.16 −12.183; −5.66 −3.331; −5.16 1.181; −4.66 −0.097; −4.16 −9.481; −3.66 −14.572; −3.16 −3.427; −2.66 2.542; −2.16 1.525; −1.66 −5.764; −1.16 −14.033; −0.66 −7.279; −0.16 0.163; 0.34 1.316; 0.84 −4.834; 1.34 −14.993; 1.84 −8.475; 2.34 0.893; 2.84 2.554; 3.34 −2.107; 3.84 −12.573; 4.34 −11.358; 4.84 −2.092; 5.34 0.143; 5.84 −2.199; 6.34 −10.046; 6.84 −8.987; 7.34 −2.971; 7.84 2.212; 8.34 5.085; 8.84 5.737; 9.34 5.877; 9.84 5.907; 10.34 5.913; 10.84 5.915; 11.34 5.915; 11.84 5.915; 12.34 5.915; 12.84 5.915; 13.34 5.915; 13.84 5.915
```

The vacuum level, read 1.5 Å from the cell's edge, is 5.908 eV below the slab and 5.915 above it. It changes by 0.001 eV over the next 0.7 Å inward.

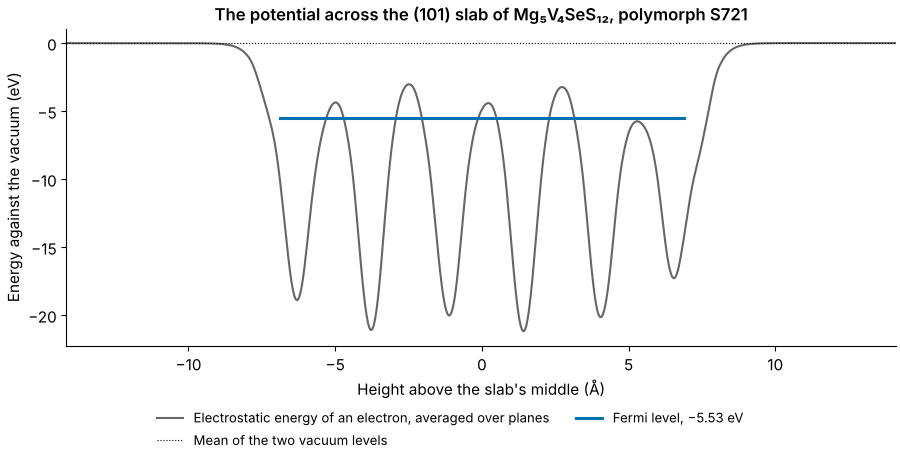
The potential across the (101) slab in r²SCAN+rVV10+U, with its Fermi level.

At each point of the relaxation the driver returned the mean vacuum level and the held cores' mean potential, in eV.

| Point | Vacuum | Cores | Difference |
| --- | --- | --- | --- |
| 1 | 5.911 | −110.813 | 116.724 |
| 2 | 5.852 | −110.686 | 116.538 |
| 3 | 5.911 | −110.748 | 116.659 |
| 4 | 5.824 | −110.667 | 116.491 |
| 5 | 5.890 | −110.704 | 116.594 |
| 6 | 5.811 | −110.630 | 116.441 |
| 7 | 5.914 | −110.751 | 116.665 |

```
 E-fermi :   0.3811     XC(G=0):  -6.0793     alpha+bet : -6.2619
```

The slab's Fermi level is 0.381 eV, so its work function is 5.53 and 5.53 eV below and above. The crystal has a gap and this slab has none, so the face's own states hold the Fermi level, and it gives no band edges.

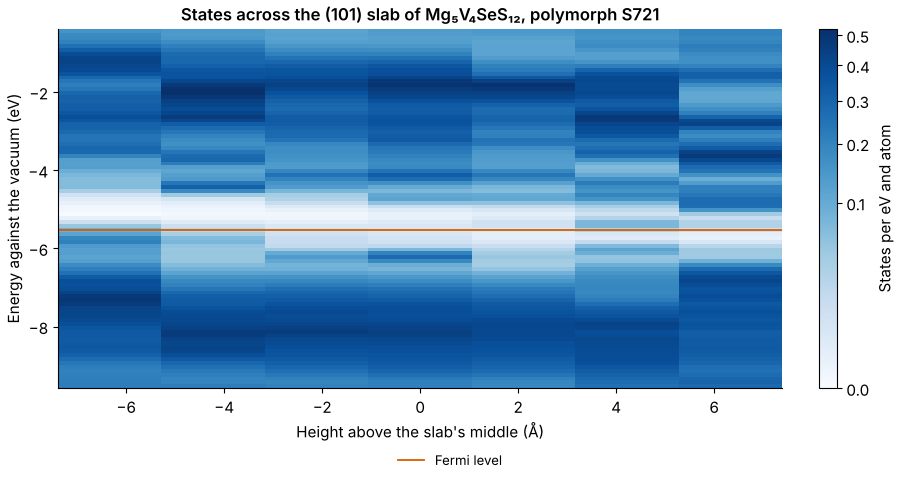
The density of states in slices across the (101) slab in r²SCAN+rVV10+U, counting only what lies within the atoms' spheres, with each atom shared between its two nearest slices. It comes from a 3×2×1 mesh with each level broadened by a Gaussian of 0.1 eV, so edges are blurred and a wide band can show false dips. The colour scale is stretched at its low end, so that faint states show.

## Limits

The faces are clean and in vacuum. Water, adsorbates or another termination add dipoles, which would move these levels. Spin–orbit coupling is left out, and would move an edge that lies on a heavy element. An edge that lies in a shell with a U moves with that U, whose own error isn't in the bar, and multiplets are left out. (101) gives no band edges, since its slab has no gap, so the face's own states set the potential inside it.

With the slabs' settings the crystal itself has forces of up to 1.15 eV/Å, so it is far from rest under U. No error bar covers that.

These runs also have another spin order than the one that the crystal was relaxed with, so its leftover forces may come from that as much as from U.
